# Inelastic neutron scattering: Sr6Eu3Mn2CoCl24, polymorph S943

The nominal charges in Sr6Eu3Mn2CoCl24 are Sr +2, Eu +2, Mn +2, Co +2 and Cl -1.

The phonons here are calculated in the learned interatomic potential that was used for the structure search.

A neutron that creates a phonon loses that phonon's energy, so the scattering at each momentum transfer Q maps the spectrum. For one mode of angular frequency ω and eigenvector e, the strength is |Σ b·exp(−Q·U·Q/2)·(Q·e)/√m|²·(n + 1)·ħ/(2ω). Σ runs over the primitive cell's N atoms, b is the natural element's coherent scattering length in pymatgen's table, U the atom's mean square displacement, m its mass and n the mode's occupation. The dynamical matrix is taken at Q with the atoms' positions in its phases, so e already holds the phase factor through which the atoms interfere. S(Q, E) is the sum of the strengths in an energy bin, averaged over the directions of Q, and divided by N and by the bin's width. Modes under 0.1 THz are left out.

Polymorph S943's values are those of ordering S943 (P1, 36 atoms) alone. It stands for 100% of the weight at 300 K, which is its own and that of any other orderings that weren't calculated and are assigned to it. It is periodic, so disorder among the sites isn't included.

## Polymorph S943

The phonons are the learned potential's, from a supercell of 1728 atoms. In each of 40 shells of Q, 0.25 1/Å thick, 100 vectors were drawn at random. The table gives S(Q, E) in thousandths of fm² per meV and atom, averaged over ranges of Q in 1/Å. Empty rows are skipped. Below the optical modes the scattering comes from few of the vectors, and is the least sure. Warming fills the low modes, but its thermal factor also weakens every one-phonon line, so the warm spectrum can lie under the cold one at high energies.

| Energy (meV) | 20 K, Q 0 to 2 | 20 K, Q 2 to 4 | 20 K, Q 4 to 6 | 20 K, Q 6 to 8 | 20 K, Q 8 to 10 | 300 K, Q 2 to 10 |
| --- | --- | --- | --- | --- | --- | --- |
| 0.0 to 1.1 | 1.2 | 23.5 | 19.2 | 109.9 | 210.3 | 445.0 |
| 1.1 to 2.2 | 0.6 | 36.8 | 97.4 | 196.3 | 217.3 | 599.0 |
| 2.2 to 3.3 | 5.6 | 85.2 | 227.6 | 437.3 | 609.7 | 1087.6 |
| 3.3 to 4.4 | 8.1 | 112.9 | 327.2 | 516.7 | 774.7 | 1157.7 |
| 4.4 to 5.5 | 7.1 | 93.3 | 249.8 | 445.4 | 635.2 | 802.7 |
| 5.5 to 6.6 | 8.4 | 97.4 | 265.7 | 469.7 | 718.6 | 752.7 |
| 6.6 to 7.7 | 7.9 | 94.0 | 242.8 | 432.2 | 629.6 | 603.8 |
| 7.7 to 8.9 | 8.7 | 94.2 | 251.0 | 457.9 | 647.5 | 559.1 |
| 8.9 to 10.0 | 9.4 | 92.9 | 233.5 | 407.7 | 606.3 | 459.7 |
| 10.0 to 11.1 | 9.6 | 91.7 | 233.1 | 416.3 | 616.8 | 413.7 |
| 11.1 to 12.2 | 9.4 | 80.1 | 201.4 | 365.2 | 520.0 | 334.5 |
| 12.2 to 13.3 | 12.0 | 99.9 | 266.9 | 474.6 | 645.7 | 394.7 |
| 13.3 to 14.4 | 15.7 | 124.6 | 304.8 | 540.6 | 785.7 | 443.9 |
| 14.4 to 15.5 | 13.5 | 98.4 | 271.2 | 459.4 | 661.8 | 368.6 |
| 15.5 to 16.6 | 11.8 | 92.8 | 232.2 | 409.5 | 612.8 | 321.7 |
| 16.6 to 17.7 | 12.2 | 83.7 | 216.5 | 391.2 | 534.8 | 287.5 |
| 17.7 to 18.8 | 12.6 | 86.9 | 220.0 | 392.3 | 586.7 | 289.2 |
| 18.8 to 19.9 | 11.5 | 80.6 | 204.2 | 362.5 | 513.1 | 257.4 |
| 19.9 to 21.0 | 11.6 | 73.8 | 182.4 | 320.5 | 483.9 | 224.2 |
| 21.0 to 22.1 | 12.7 | 75.6 | 194.8 | 332.6 | 490.7 | 224.9 |
| 22.1 to 23.2 | 11.1 | 63.7 | 157.1 | 289.9 | 413.7 | 182.9 |
| 23.2 to 24.3 | 9.1 | 53.0 | 133.7 | 236.6 | 344.4 | 148.8 |
| 24.3 to 25.4 | 11.8 | 63.7 | 159.2 | 293.4 | 428.6 | 181.4 |
| 25.4 to 26.6 | 9.3 | 49.4 | 126.6 | 222.8 | 331.1 | 139.7 |
| 26.6 to 27.7 | 10.0 | 54.4 | 141.5 | 245.7 | 365.1 | 152.9 |
| 27.7 to 28.8 | 8.6 | 43.6 | 111.1 | 209.1 | 297.4 | 120.9 |
| 28.8 to 29.9 | 6.6 | 37.2 | 93.3 | 168.2 | 251.9 | 98.9 |
| 29.9 to 31.0 | 4.9 | 24.1 | 57.3 | 105.6 | 158.0 | 62.7 |
| 31.0 to 32.1 | 0.6 | 3.8 | 8.6 | 15.1 | 26.9 | 8.8 |
| 32.1 to 33.2 | 1.3 | 8.7 | 22.1 | 41.5 | 55.9 | 20.2 |
| 33.2 to 34.3 | 2.5 | 15.9 | 44.0 | 68.3 | 110.3 | 36.1 |
| 34.3 to 35.4 | 1.3 | 9.2 | 21.8 | 38.1 | 55.9 | 19.0 |
| 35.4 to 36.5 | 0.8 | 4.7 | 11.7 | 18.8 | 31.9 | 11.0 |
| 36.5 to 37.6 | 0.9 | 4.9 | 11.6 | 22.2 | 28.2 | 10.9 |
| 40.9 to 42.0 | 0.5 | 3.5 | 9.8 | 14.0 | 25.3 | 7.9 |
| 42.0 to 43.2 | 0.8 | 4.3 | 10.3 | 19.9 | 24.9 | 9.2 |

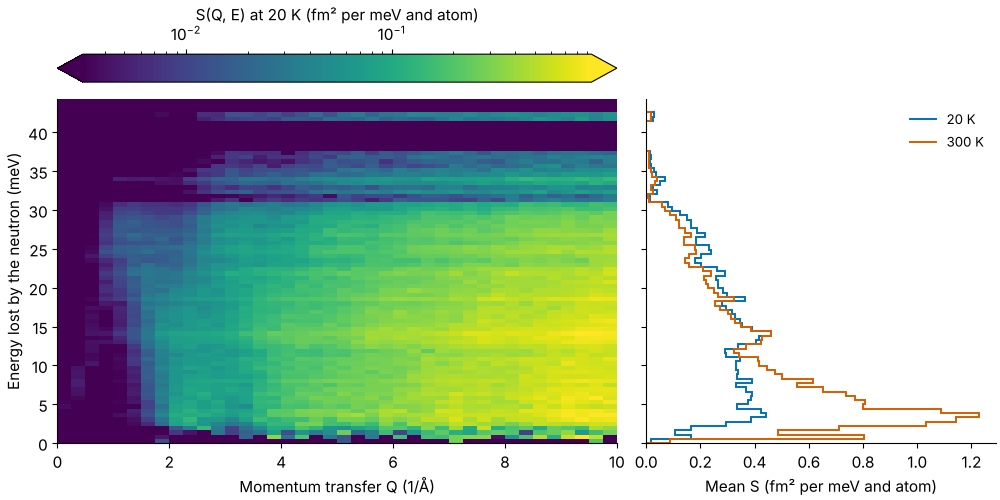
The coherent one-phonon scattering by a powder of S943 at 20 K (left, on a logarithmic scale), and its mean over Q from 2 to 10 1/Å at two temperatures (right). The speckle comes from sampling 100 vectors in each shell of Q.

These are the peaks of the mean spectrum at 20 K. A peak is a bin, 0.55 meV wide, that stands over three combined standard errors above the dip between it and any higher one. The search starts after the first bin that lies wholly above 0.1 THz, and at most the ten highest are listed.

| Energy (meV) | THz | S (fm² per meV and atom) | Standard error of S over ten batches of directions |
| --- | --- | --- | --- |
| 3.6 | 0.87 | 0.4420 | ±0.0134 |
| 6.4 | 1.54 | 0.3898 | ±0.0081 |
| 8.0 | 1.94 | 0.3886 | ±0.0036 |
| 14.1 | 3.41 | 0.4602 | ±0.0033 |
| 18.5 | 4.48 | 0.3633 | ±0.0046 |
| 21.9 | 5.28 | 0.2896 | ±0.0042 |
| 24.6 | 5.95 | 0.2403 | ±0.0043 |
| 26.8 | 6.49 | 0.2153 | ±0.0038 |
| 32.4 | 7.83 | 0.0386 | ±0.0013 |
| 34.0 | 8.23 | 0.0676 | ±0.0010 |

## Limits

As a test, six supercells were drawn from the harmonic phonons' own distribution of displacements, with zero-point motion. This is the rms force that the harmonic constants miss in them, as a share of the whole, at the first of 100, 300 and 600 K where it passes 40%. The test's supercell is smaller than the phonons', and has harmonic constants of its own. A large share need not shift an element's mean frequency much.

| T (K) | All atoms of S943 | Cl | Mn | Co | Sr | Eu |
| --- | --- | --- | --- | --- | --- | --- |
| 300 | 36% | 34% | 40% | 36% | 40% | 43% |
| 600 | 52% | 50% | 65% | 50% | 54% | 52% |

The bars cover the sampling alone. Incoherent scattering, absorption, scattering by several phonons and the modes' widths are left out, as is which Q and E an instrument can reach. In S943 52% of the rms force at 600 K isn't harmonic, so its values at that temperature and above are rough. For Eu in S943 43% of the rms force isn't harmonic at 300 K, so that element's motion is rough from there. No separate long-range electric term is added to the phonons, so the splitting of longitudinal from transverse optical modes is missing at Γ and rough near it. Neutrons are strongly absorbed by natural Eu, and that absorption is left out. The potential has no spins, and magnetic scattering is left out. The scattering length of Eu is complex and depends on energy, and one real number is used for it.
